# Thermoelectric transport: Cr2SnCl10, polymorph S2

The bands are VASP's, in r²SCAN, with a Hubbard U where the polymorph has one.

The nominal charges in Cr2SnCl10 are Cr +3, Sn +4 and Cl -1.

## Thermoelectric transport in Cr2SnCl10 (S2)

The values are those of state S2, which stands for the polymorph. The bands, and any rates of scattering, are those of the calculation of the carriers.

### From the bands alone

The Seebeck coefficient S is the mean entropy that a carrier takes with it, over its charge. It depends on how the time between collisions changes with energy, and not on its size, so with few carriers, all of one kind, the bands nearly settle it. Rigid bands are filled to each doping. Two simple models show how much it hangs on the scattering: one time for all carriers, and a rate in proportion to the density of states, as sound waves give. σ/τ is the conductivity for each second of that one time. A mean S is tr(σS)/tr σ, in which each direction counts by its conductivity, so off-diagonal terms can put it outside the three entries shown. The second model's rate can turn the sign of S, which is that model's doing and no prediction. Where heat excites about as many carriers as the doping gives, electrons and holes cancel in S, which then hangs on the gap and on the ratio of their times.

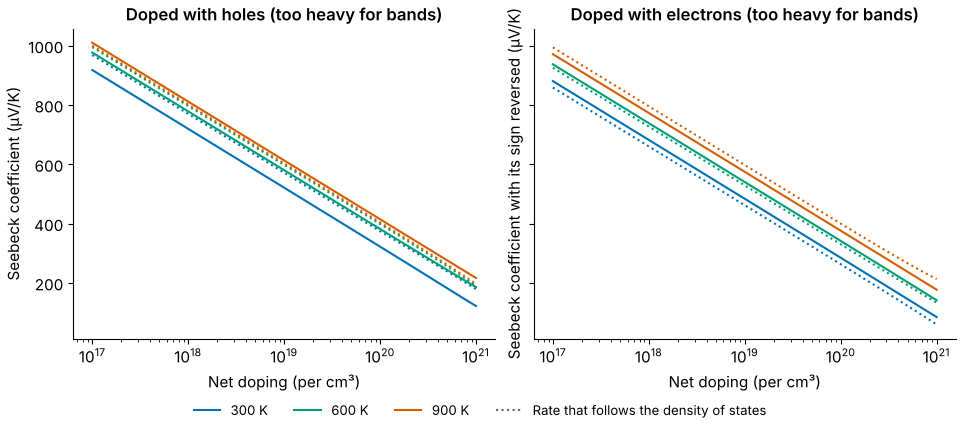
The Seebeck coefficient of Cr2SnCl10 (S2) from its bands alone, for grains side by side. Solid lines give every carrier the same time between collisions, and dotted ones a rate of scattering in proportion to the density of states. Where the carriers are too heavy for bands, the values are only formal.

With holes, which are too heavy for band transport, so that these are formal values, BoltzTraP2's sums give the following, with S in μV/K:

| T (K) | Net doping per cm³ | Fermi level into the band (eV) | S xx | S yy | S zz | Mean S | Mean S in the second model | σ/τ (S/(m s)) |
| --- | --- | --- | --- | --- | --- | --- | --- | --- |
| 300 | 10¹⁷ | −0.237 | +913 | +940 | +902 | +918 | +969 | 6.69×10¹³ |
| 300 | 3×10¹⁷ | −0.208 | +818 | +845 | +807 | +823 | +874 | 2.01×10¹⁴ |
| 300 | 10¹⁸ | −0.177 | +714 | +741 | +704 | +719 | +770 | 6.69×10¹⁴ |
| 300 | 3×10¹⁸ | −0.149 | +620 | +646 | +609 | +625 | +675 | 2.00×10¹⁵ |
| 300 | 10¹⁹ | −0.117 | +516 | +543 | +505 | +521 | +572 | 6.67×10¹⁵ |
| 300 | 3×10¹⁹ | −0.089 | +422 | +448 | +410 | +426 | +477 | 1.99×10¹⁶ |
| 300 | 10²⁰ | −0.057 | +319 | +344 | +306 | +322 | +374 | 6.55×10¹⁶ |
| 300 | 3×10²⁰ | −0.026 | +229 | +248 | +211 | +227 | +282 | 1.89×10¹⁷ |
| 300 | 10²¹ | +0.017 | +155 | +141 | +106 | +122 | +178 | 5.45×10¹⁷ |
| 600 | 10¹⁷ | −0.502 | +1036 | +989 | +966 | +977 | +995 | 5.58×10¹³ |
| 600 | 3×10¹⁷ | −0.445 | +941 | +894 | +871 | +882 | +900 | 1.67×10¹⁴ |
| 600 | 10¹⁸ | −0.383 | +837 | +791 | +767 | +778 | +797 | 5.58×10¹⁴ |
| 600 | 3×10¹⁸ | −0.326 | +743 | +696 | +673 | +684 | +702 | 1.67×10¹⁵ |
| 600 | 10¹⁹ | −0.264 | +639 | +592 | +569 | +580 | +598 | 5.58×10¹⁵ |
| 600 | 3×10¹⁹ | −0.207 | +545 | +498 | +474 | +485 | +503 | 1.67×10¹⁶ |
| 600 | 10²⁰ | −0.143 | +442 | +394 | +371 | +382 | +399 | 5.54×10¹⁶ |
| 600 | 3×10²⁰ | −0.083 | +349 | +298 | +277 | +287 | +302 | 1.64×10¹⁷ |
| 600 | 10²¹ | −0.006 | +250 | +193 | +178 | +186 | +190 | 5.30×10¹⁷ |
| 900 | 10¹⁷ | −0.778 | +1073 | +1010 | +1008 | +1010 | +1000 | 5.29×10¹³ |
| 900 | 3×10¹⁷ | −0.693 | +978 | +916 | +914 | +915 | +905 | 1.59×10¹⁴ |
| 900 | 10¹⁸ | −0.600 | +874 | +812 | +810 | +811 | +802 | 5.29×10¹⁴ |
| 900 | 3×10¹⁸ | −0.514 | +780 | +717 | +715 | +717 | +707 | 1.59×10¹⁵ |
| 900 | 10¹⁹ | −0.421 | +676 | +613 | +612 | +613 | +603 | 5.29×10¹⁵ |
| 900 | 3×10¹⁹ | −0.335 | +581 | +519 | +517 | +518 | +508 | 1.58×10¹⁶ |
| 900 | 10²⁰ | −0.240 | +478 | +415 | +414 | +415 | +404 | 5.27×10¹⁶ |
| 900 | 3×10²⁰ | −0.151 | +383 | +319 | +320 | +320 | +307 | 1.57×10¹⁷ |
| 900 | 10²¹ | −0.043 | +277 | +213 | +219 | +216 | +196 | 5.17×10¹⁷ |

With four different tenths of the k-points left out of the fit, the mean S at 300 K and 10¹⁹ holes per cm³ is +520.9, +520.4, +521.6 and +521.1.

With electrons, which are too heavy for band transport, so that these are formal values, BoltzTraP2's sums give the following, with S in μV/K:

| T (K) | Net doping per cm³ | Fermi level into the band (eV) | S xx | S yy | S zz | Mean S | Mean S in the second model | σ/τ (S/(m s)) |
| --- | --- | --- | --- | --- | --- | --- | --- | --- |
| 300 | 10¹⁷ | −0.230 | −899 | −884 | −877 | −880 | −859 | 1.34×10¹⁴ |
| 300 | 3×10¹⁷ | −0.202 | −804 | −790 | −782 | −786 | −764 | 4.02×10¹⁴ |
| 300 | 10¹⁸ | −0.171 | −701 | −686 | −678 | −682 | −660 | 1.34×10¹⁵ |
| 300 | 3×10¹⁸ | −0.142 | −606 | −591 | −583 | −587 | −566 | 4.02×10¹⁵ |
| 300 | 10¹⁹ | −0.111 | −502 | −487 | −480 | −484 | −462 | 1.33×10¹⁶ |
| 300 | 3×10¹⁹ | −0.082 | −408 | −393 | −385 | −389 | −367 | 3.97×10¹⁶ |
| 300 | 10²⁰ | −0.050 | −306 | −289 | −281 | −285 | −263 | 1.28×10¹⁷ |
| 300 | 3×10²⁰ | −0.019 | −214 | −194 | −185 | −189 | −167 | 3.50×10¹⁷ |
| 300 | 10²¹ | +0.021 | −118 | −92 | −79 | −85 | −60 | 8.48×10¹⁷ |
| 600 | 10¹⁷ | −0.509 | −952 | −942 | −934 | −937 | −926 | 5.84×10¹³ |
| 600 | 3×10¹⁷ | −0.452 | −857 | −847 | −839 | −842 | −831 | 1.75×10¹⁴ |
| 600 | 10¹⁸ | −0.390 | −753 | −743 | −735 | −739 | −727 | 5.84×10¹⁴ |
| 600 | 3×10¹⁸ | −0.333 | −659 | −648 | −641 | −644 | −632 | 1.75×10¹⁵ |
| 600 | 10¹⁹ | −0.271 | −555 | −545 | −537 | −540 | −529 | 5.83×10¹⁵ |
| 600 | 3×10¹⁹ | −0.214 | −460 | −450 | −442 | −445 | −434 | 1.74×10¹⁶ |
| 600 | 10²⁰ | −0.151 | −356 | −346 | −338 | −342 | −330 | 5.69×10¹⁶ |
| 600 | 3×10²⁰ | −0.092 | −261 | −251 | −243 | −246 | −236 | 1.62×10¹⁷ |
| 600 | 10²¹ | −0.022 | −155 | −146 | −138 | −141 | −133 | 4.49×10¹⁷ |
| 900 | 10¹⁷ | −0.799 | −982 | −971 | −972 | −971 | −994 | 3.66×10¹³ |
| 900 | 3×10¹⁷ | −0.714 | −888 | −876 | −877 | −877 | −899 | 1.10×10¹⁴ |
| 900 | 10¹⁸ | −0.621 | −784 | −773 | −774 | −773 | −796 | 3.66×10¹⁴ |
| 900 | 3×10¹⁸ | −0.536 | −689 | −678 | −679 | −678 | −701 | 1.10×10¹⁵ |
| 900 | 10¹⁹ | −0.442 | −586 | −574 | −575 | −575 | −597 | 3.65×10¹⁵ |
| 900 | 3×10¹⁹ | −0.357 | −491 | −480 | −481 | −480 | −503 | 1.09×10¹⁶ |
| 900 | 10²⁰ | −0.263 | −387 | −376 | −377 | −376 | −400 | 3.59×10¹⁶ |
| 900 | 3×10²⁰ | −0.175 | −292 | −281 | −282 | −281 | −307 | 1.04×10¹⁷ |
| 900 | 10²¹ | −0.074 | −187 | −175 | −179 | −177 | −213 | 3.05×10¹⁷ |

With four different tenths of the k-points left out of the fit, the mean S at 300 K and 10¹⁹ electrons per cm³ is −483.4, −483.5, −483.1 and −484.3.

### Limits

The error bar on a Seebeck coefficient from the bands alone is its largest change when a tenth of the k-points is left out of the fit. That covers the sampling alone, and not the functional or the model. Two of the electrons' bands meet within 0.1 eV of the edge. The series rounds such a crossing, which can move the mass by more than its error bar. U − J is 2.3 eV on Cr d, as fixed by matching HSE06's moment in this compound. The moments were started parallel, as in the lowest of the calculated orders, and the cell ended with 24.0 μB. That state is kept at every temperature. That parts the two spins' edges by 286 meV for holes and 374 meV for electrons. Once heat disorders the moments both spins would count alike, which can double a band's effective density of states and add up to (k/e) ln 2 to the size of its Seebeck coefficient. Any open shell's filling is the one in which the run settled, and wasn't compared with others. No power factor is given. Moments that heat has disordered would scatter the carriers and change their bands, which this calculation leaves out. The holes are so heavy that they may hop, and the Seebeck coefficient of a band then doesn't apply. The electrons are so heavy that they may hop, and the Seebeck coefficient of a band then doesn't apply. The bands are taken as rigid, and as they are at 0 K. Whether the crystal can be doped so far, or survives these temperatures, isn't decided here.
